# Growing a film: the amorphous limit and substrates: Cs8Na8LiGaCuAgCl20, polymorph F2

The nominal charges in Cs8Na8LiGaCuAgCl20 are Cs +1, Na +1, Li +1, Ga +1, Cu +1, Ag +1 and Cl -1.

Five copies of S1, of 120 atoms each, were melted in the learned potential at 1600 K, which is superheated and no melting point, and held there for 8 ps. Each liquid was relaxed as it stood, and also cooled from 1200 to 320 K at 27.5 K/ps and then relaxed.

To melt it, the crystal was expanded and heated in steps. The slowest element's mean square displacement in each step, as the median of the five, and then in each held liquid over its second half:
```
1200 K  2.37 Å²
1600 K  8.27 Å²
in the liquids: 19.7 12.7 17.1 14.0 13.6 Å²
```

Energies in meV/atom at 0 K. Strongest Bragg peak (S1 has 0.73; above 0.5 not counted as a glass). Share of the nominal anions bonded to another one.
```
melt  quench   E - E(S1)  V/V(S1)  Bragg peak  paired anions
   1  at once      +71.6     1.10        0.14           0.00
   2  at once      +61.2     1.09        0.15           0.00
   3  at once      +75.5     1.09        0.15           0.00
   4  at once      +62.7     1.06        0.15           0.00
   5  at once      +64.4     1.08        0.14           0.00
   1  cooled       +47.9     1.04        0.23           0.00
   2  cooled       +57.9     1.06        0.18           0.00
   3  cooled       +45.5     1.07        0.17           0.00
   4  cooled       +44.2     1.05        0.14           0.00
   5  cooled       +46.0     1.03        0.17           0.00
at once: 5 glasses, lowest +61.2, mean +67.1, standard deviation 6.2
cooled: 5 glasses, lowest +44.2, mean +48.3, standard deviation 5.5
```

The samples are small and were cooled in picoseconds, so a real amorphous film would lie lower, and the limit is an upper bound. The standard deviation is between melts, and leaves out the error of the potential. Only lattices were compared, with nothing calculated of the interface or of reactions at it. Matches in large cells often arise by chance.

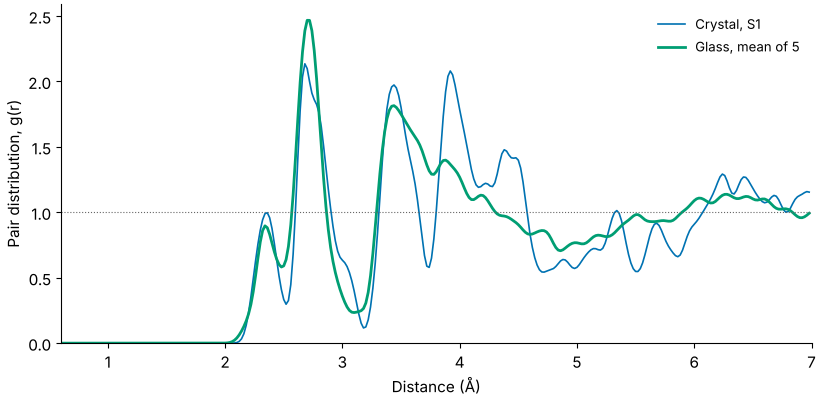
The pair distribution of all atoms in S1 and in the cooled glasses, broadened by 0.05 Å.

Each close polymorph's matches follow. Planes are indexed in the conventional cell on the first line, and a positive strain stretches the film.

```
F2: P1, a b c 9.187 10.240 13.166, angles 101.3 106.6 91.7, from DFT, at this ordering's positions with shared sites taken as one
substrate  face        film plane  cells, film:substrate  area (Å²)  film's strains (%)
Cu         (1 1 1)     (0 1 0)                      1:21      115.3  +2.23 -2.70
substrates that match: 1 of 29
```

```
F3: P1, a b c 9.324 9.905 13.313, angles 98.1 108.3 90.3, from DFT, at this ordering's positions with shared sites taken as one
substrates that match: 0 of 29
```

```
S353: P1, a b c 9.161 10.051 13.672, angles 76.7 77.1 89.6, from DFT
substrate  face        film plane  cells, film:substrate  area (Å²)  film's strains (%)
MgF2       (1 1 0)     (0 1 0)                       1:6      118.1  -0.78 -2.48
substrates that match: 1 of 29
```

```
S227: P1, a b c 10.010 10.048 12.306, angles 96.3 98.0 112.9, from DFT
substrate  face        film plane  cells, film:substrate  area (Å²)  film's strains (%)
LiF        (0 0 1)     (0 0 1)                      1:12       94.9  +1.54 +0.87
substrates that match: 1 of 29
```

```
S250: P1, a b c 9.374 10.084 13.252, angles 76.6 75.8 86.3, from DFT
substrates that match: 0 of 29
```

```
S423: P1, a b c 9.265 10.239 13.401, angles 102.2 108.9 94.5, from DFT
substrates that match: 0 of 29
```

```
S383: P1, a b c 9.291 10.064 13.406, angles 74.9 76.4 87.1, from DFT
substrate  face        film plane  cells, film:substrate  area (Å²)  film's strains (%)
MgF2       (1 1 0)     (0 1 0)                       1:6      118.1  -0.22 -2.19
Cu         (1 1 1)     (0 1 0)                      1:21      115.3  -2.15 -2.66
substrates that match: 2 of 29
```

```
S412: P1, a b c 10.008 10.017 12.254, angles 96.8 97.6 112.0, from DFT
substrate  face        film plane  cells, film:substrate  area (Å²)  film's strains (%)
LiF        (0 0 1)     (0 0 1)                      1:12       94.9  +1.61 +0.51
MgAl2O4    (1 1 0)     (0 0 1)                       1:2       92.0  +1.90 -2.88
substrates that match: 2 of 29
```

Those substrates' conventional cells, in Å, as relaxed in r²SCAN+rVV10:
```
Cu       Fm-3m     3.561 3.561 3.561
MgF2     P4_2/mnm  4.595 4.595 3.030
LiF      Fm-3m     3.977 3.977 3.977
MgAl2O4  Fd-3m     8.064 8.064 8.064
```
